# Inelastic neutron scattering: BaTi12Zn4, polymorph F1

BaTi12Zn4 is treated as an alloy, with no charges.

The phonons here are calculated in the learned interatomic potential that was used for the structure search.

A neutron that creates a phonon loses that phonon's energy, so the scattering at each momentum transfer Q maps the spectrum. For one mode of angular frequency ω and eigenvector e, the strength is |Σ b·exp(−Q·U·Q/2)·(Q·e)/√m|²·(n + 1)·ħ/(2ω). Σ runs over the primitive cell's N atoms, b is the natural element's coherent scattering length in pymatgen's table, U the atom's mean square displacement, m its mass and n the mode's occupation. The dynamical matrix is taken at Q with the atoms' positions in its phases, so e already holds the phase factor through which the atoms interfere. S(Q, E) is the sum of the strengths in an energy bin, averaged over the directions of Q, and divided by N and by the bin's width. Modes under 0.1 THz are left out.

Polymorph F1's values are those of ordering F1-64 (Immm, 34 atoms) alone. It stands for 98% of the weight at 300 K, which is its own and that of any other orderings that weren't calculated and are assigned to it. It is periodic, so disorder among the sites isn't included.

## Polymorph F1

The phonons are the learned potential's, from a supercell of 2686 atoms. In each of 40 shells of Q, 0.25 1/Å thick, 100 vectors were drawn at random. The table gives S(Q, E) in thousandths of fm² per meV and atom, averaged over ranges of Q in 1/Å. Empty rows are skipped. Below the optical modes the scattering comes from few of the vectors, and is the least sure. Warming fills the low modes, but its thermal factor also weakens every one-phonon line, so the warm spectrum can lie under the cold one at high energies.

| Energy (meV) | 20 K, Q 0 to 2 | 20 K, Q 2 to 4 | 20 K, Q 4 to 6 | 20 K, Q 6 to 8 | 20 K, Q 8 to 10 | 300 K, Q 2 to 10 |
| --- | --- | --- | --- | --- | --- | --- |
| 0.0 to 0.9 | 0.1 | 0.0 | 0.4 | 5.5 | 0.5 | 13.8 |
| 0.9 to 1.8 | 0.4 | 1.8 | 9.2 | 16.5 | 11.0 | 74.3 |
| 1.8 to 2.7 | 0.2 | 2.2 | 5.0 | 12.2 | 16.7 | 55.1 |
| 2.7 to 3.6 | 0.3 | 3.7 | 10.5 | 15.3 | 16.6 | 58.0 |
| 3.6 to 4.5 | 0.4 | 4.4 | 10.5 | 21.5 | 21.7 | 59.9 |
| 4.5 to 5.4 | 0.3 | 6.6 | 14.6 | 22.9 | 36.6 | 67.1 |
| 5.4 to 6.3 | 1.8 | 14.0 | 38.3 | 74.8 | 121.2 | 161.1 |
| 6.3 to 7.2 | 1.6 | 11.7 | 29.3 | 66.0 | 86.8 | 116.9 |
| 7.2 to 8.1 | 1.1 | 9.8 | 24.7 | 46.9 | 69.4 | 86.9 |
| 8.1 to 8.9 | 1.0 | 9.2 | 23.2 | 47.5 | 70.0 | 79.6 |
| 8.9 to 9.8 | 1.3 | 10.1 | 25.3 | 47.6 | 69.5 | 78.4 |
| 9.8 to 10.7 | 0.9 | 6.8 | 18.0 | 34.8 | 59.2 | 62.7 |
| 10.7 to 11.6 | 1.6 | 9.6 | 24.1 | 46.1 | 61.9 | 69.9 |
| 11.6 to 12.5 | 2.3 | 12.5 | 33.2 | 65.2 | 95.6 | 94.7 |
| 12.5 to 13.4 | 3.1 | 17.2 | 42.6 | 74.0 | 117.8 | 105.9 |
| 13.4 to 14.3 | 4.8 | 23.1 | 57.5 | 105.1 | 173.0 | 137.7 |
| 14.3 to 15.2 | 3.3 | 15.7 | 39.7 | 81.4 | 113.8 | 100.0 |
| 15.2 to 16.1 | 3.3 | 18.1 | 47.2 | 88.1 | 135.4 | 111.5 |
| 16.1 to 17.0 | 3.8 | 21.3 | 57.6 | 100.4 | 158.3 | 126.5 |
| 17.0 to 17.9 | 2.2 | 17.0 | 50.4 | 85.1 | 140.5 | 107.6 |
| 17.9 to 18.8 | 1.5 | 12.6 | 36.8 | 64.7 | 104.1 | 78.8 |
| 18.8 to 19.7 | 1.1 | 9.8 | 29.0 | 55.1 | 81.6 | 61.8 |
| 19.7 to 20.6 | 1.1 | 10.9 | 32.0 | 57.1 | 84.3 | 62.9 |
| 20.6 to 21.5 | 1.1 | 16.0 | 39.7 | 71.9 | 111.1 | 79.7 |
| 21.5 to 22.4 | 0.6 | 8.9 | 25.5 | 44.3 | 70.9 | 48.2 |
| 22.4 to 23.3 | 0.6 | 7.7 | 23.4 | 42.7 | 65.9 | 43.8 |
| 23.3 to 24.2 | 0.6 | 7.3 | 19.0 | 39.1 | 59.6 | 38.7 |
| 24.2 to 25.0 | 0.7 | 7.9 | 20.9 | 36.9 | 59.4 | 38.1 |
| 25.0 to 25.9 | 0.7 | 8.8 | 23.2 | 40.5 | 59.9 | 39.8 |
| 25.9 to 26.8 | 0.9 | 8.3 | 23.8 | 44.3 | 66.1 | 41.7 |
| 26.8 to 27.7 | 1.1 | 9.3 | 25.3 | 45.6 | 71.1 | 43.6 |
| 27.7 to 28.6 | 1.0 | 7.3 | 18.6 | 31.5 | 50.7 | 30.4 |
| 28.6 to 29.5 | 1.0 | 7.0 | 16.5 | 30.9 | 49.0 | 28.7 |
| 29.5 to 30.4 | 1.5 | 8.6 | 19.5 | 42.2 | 60.4 | 35.7 |
| 30.4 to 31.3 | 1.9 | 9.4 | 21.9 | 43.3 | 66.5 | 38.0 |
| 31.3 to 32.2 | 1.6 | 6.8 | 16.6 | 29.9 | 49.3 | 27.5 |
| 32.2 to 33.1 | 1.8 | 7.5 | 20.2 | 37.7 | 57.7 | 33.0 |
| 33.1 to 34.0 | 0.5 | 2.1 | 4.4 | 9.3 | 14.5 | 8.1 |
| 34.0 to 34.9 | 0.1 | 1.0 | 1.9 | 3.0 | 5.0 | 2.9 |

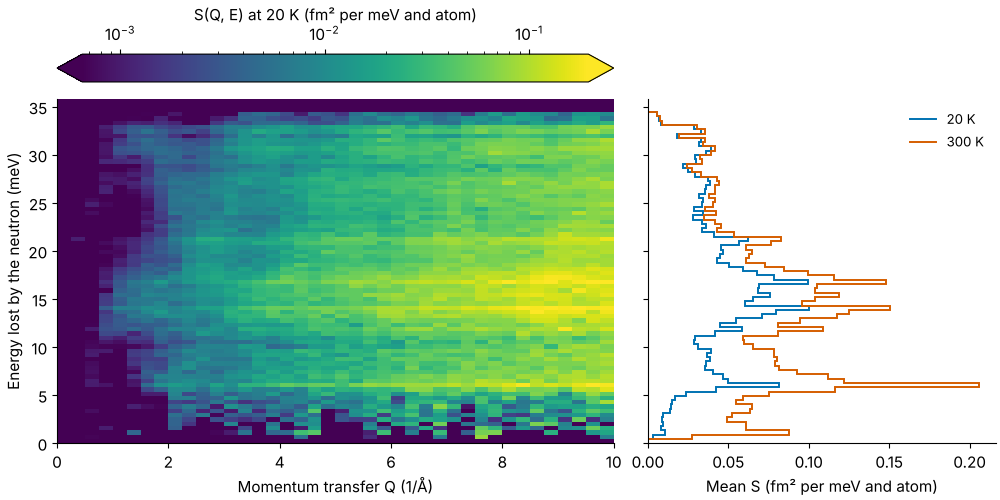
The coherent one-phonon scattering by a powder of F1 at 20 K (left, on a logarithmic scale), and its mean over Q from 2 to 10 1/Å at two temperatures (right). The speckle comes from sampling 100 vectors in each shell of Q.

These are the peaks of the mean spectrum at 20 K. A peak is a bin, 0.45 meV wide, that stands over three combined standard errors above the dip between it and any higher one. The search starts after the first bin that lies wholly above 0.1 THz, and at most the ten highest are listed.

| Energy (meV) | THz | S (fm² per meV and atom) | Standard error of S over ten batches of directions |
| --- | --- | --- | --- |
| 6.0 | 1.46 | 0.0818 | ±0.0020 |
| 11.9 | 2.87 | 0.0586 | ±0.0023 |
| 14.1 | 3.41 | 0.1000 | ±0.0027 |
| 16.8 | 4.06 | 0.0996 | ±0.0024 |
| 21.2 | 5.14 | 0.0625 | ±0.0015 |
| 23.9 | 5.79 | 0.0344 | ±0.0008 |
| 27.1 | 6.54 | 0.0385 | ±0.0007 |
| 30.6 | 7.41 | 0.0389 | ±0.0006 |
| 32.4 | 7.84 | 0.0331 | ±0.0007 |

## Limits

The bars cover the sampling alone. Incoherent scattering, absorption, scattering by several phonons and the modes' widths are left out, as is which Q and E an instrument can reach.
